# Inelastic neutron scattering: Hf8GaMo4, polymorph F3

Hf8GaMo4 is treated as an alloy, with no charges.

The phonons here are calculated in the learned interatomic potential that was used for the structure search.

A neutron that creates a phonon loses that phonon's energy, so the scattering at each momentum transfer Q maps the spectrum. For one mode of angular frequency ω and eigenvector e, the strength is |Σ b·exp(−Q·U·Q/2)·(Q·e)/√m|²·(n + 1)·ħ/(2ω). Σ runs over the primitive cell's N atoms, b is the natural element's coherent scattering length in pymatgen's table, U the atom's mean square displacement, m its mass and n the mode's occupation. The dynamical matrix is taken at Q with the atoms' positions in its phases, so e already holds the phase factor through which the atoms interfere. S(Q, E) is the sum of the strengths in an energy bin, averaged over the directions of Q, and divided by N and by the bin's width. Modes under 0.1 THz are left out.

Polymorph F3's values are those of ordering F3-1 (P1, 52 atoms) alone. It stands for 100% of the weight at 300 K, which is its own and that of any other orderings that weren't calculated and are assigned to it. It is periodic, so disorder among the sites isn't included.

## Polymorph F3

The phonons are the learned potential's, from a supercell of 1963 atoms. In each of 40 shells of Q, 0.25 1/Å thick, 100 vectors were drawn at random. The table gives S(Q, E) in thousandths of fm² per meV and atom, averaged over ranges of Q in 1/Å. Empty rows are skipped. Below the optical modes the scattering comes from few of the vectors, and is the least sure. Warming fills the low modes, but its thermal factor also weakens every one-phonon line, so the warm spectrum can lie under the cold one at high energies.

| Energy (meV) | 20 K, Q 0 to 2 | 20 K, Q 2 to 4 | 20 K, Q 4 to 6 | 20 K, Q 6 to 8 | 20 K, Q 8 to 10 | 300 K, Q 2 to 10 |
| --- | --- | --- | --- | --- | --- | --- |
| 0.0 to 0.9 | 0.0 | 21.2 | 1.2 | 86.7 | 12.3 | 307.7 |
| 0.9 to 1.8 | 0.1 | 11.7 | 30.3 | 54.5 | 72.6 | 309.5 |
| 1.8 to 2.6 | 0.2 | 16.0 | 71.1 | 90.4 | 174.3 | 511.3 |
| 2.6 to 3.5 | 0.4 | 21.8 | 67.3 | 100.5 | 197.5 | 461.4 |
| 3.5 to 4.4 | 0.5 | 25.4 | 70.7 | 135.2 | 247.6 | 489.5 |
| 4.4 to 5.3 | 0.5 | 21.9 | 60.8 | 108.0 | 166.9 | 335.0 |
| 5.3 to 6.2 | 0.6 | 17.5 | 50.0 | 114.6 | 180.5 | 300.7 |
| 6.2 to 7.1 | 0.8 | 21.4 | 61.9 | 112.3 | 173.6 | 283.5 |
| 7.1 to 7.9 | 1.1 | 24.9 | 79.1 | 137.1 | 241.6 | 335.7 |
| 7.9 to 8.8 | 1.5 | 30.8 | 72.4 | 140.2 | 214.8 | 291.7 |
| 8.8 to 9.7 | 1.6 | 29.3 | 78.2 | 149.4 | 236.2 | 287.4 |
| 9.7 to 10.6 | 1.8 | 24.4 | 66.7 | 131.8 | 204.7 | 234.7 |
| 10.6 to 11.5 | 3.0 | 40.4 | 103.6 | 201.1 | 310.0 | 337.8 |
| 11.5 to 12.4 | 4.0 | 43.6 | 120.9 | 227.1 | 364.5 | 367.5 |
| 12.4 to 13.2 | 3.6 | 37.3 | 100.9 | 183.7 | 295.4 | 283.6 |
| 13.2 to 14.1 | 3.8 | 35.6 | 91.4 | 167.2 | 274.4 | 249.3 |
| 14.1 to 15.0 | 4.1 | 31.3 | 82.9 | 163.2 | 228.2 | 215.2 |
| 15.0 to 15.9 | 4.4 | 32.6 | 81.6 | 151.2 | 242.5 | 206.6 |
| 15.9 to 16.8 | 3.2 | 19.0 | 50.7 | 92.0 | 153.8 | 123.4 |
| 16.8 to 17.7 | 3.3 | 17.1 | 48.4 | 88.0 | 134.0 | 103.5 |
| 17.7 to 18.5 | 2.3 | 14.0 | 38.0 | 60.2 | 96.1 | 69.4 |
| 18.5 to 19.4 | 0.9 | 8.9 | 25.8 | 45.6 | 76.8 | 56.0 |
| 19.4 to 20.3 | 0.9 | 4.8 | 14.3 | 26.7 | 40.7 | 26.5 |
| 20.3 to 21.2 | 3.0 | 15.7 | 42.8 | 78.2 | 117.7 | 78.5 |
| 21.2 to 22.1 | 5.8 | 31.9 | 79.9 | 163.4 | 257.4 | 180.9 |
| 22.1 to 23.0 | 6.2 | 35.5 | 92.0 | 165.7 | 272.8 | 191.4 |
| 23.0 to 23.8 | 2.4 | 8.8 | 25.0 | 53.1 | 74.5 | 52.6 |
| 23.8 to 24.7 | 0.6 | 2.8 | 8.2 | 14.5 | 25.0 | 16.5 |
| 24.7 to 25.6 | 1.1 | 4.8 | 12.1 | 24.3 | 32.1 | 23.7 |
| 25.6 to 26.5 | 2.4 | 10.0 | 26.2 | 46.9 | 80.6 | 49.9 |
| 26.5 to 27.4 | 2.1 | 9.9 | 23.2 | 52.0 | 65.8 | 43.6 |
| 27.4 to 28.3 | 0.6 | 2.4 | 8.0 | 11.7 | 22.7 | 12.9 |
| 28.3 to 29.1 | 0.3 | 1.2 | 2.7 | 6.5 | 7.0 | 5.3 |
| 29.1 to 30.0 | 1.2 | 4.7 | 12.2 | 25.6 | 41.9 | 24.2 |
| 30.0 to 30.9 | 0.8 | 2.8 | 7.2 | 17.4 | 26.1 | 15.1 |
| 30.9 to 31.8 | 0.6 | 2.8 | 6.6 | 13.4 | 24.0 | 12.9 |
| 31.8 to 32.7 | 0.7 | 2.2 | 5.9 | 14.4 | 23.1 | 12.3 |
| 32.7 to 33.6 | 0.9 | 3.8 | 9.6 | 14.1 | 25.9 | 14.2 |
| 33.6 to 34.4 | 0.4 | 1.3 | 3.9 | 7.4 | 13.4 | 6.7 |

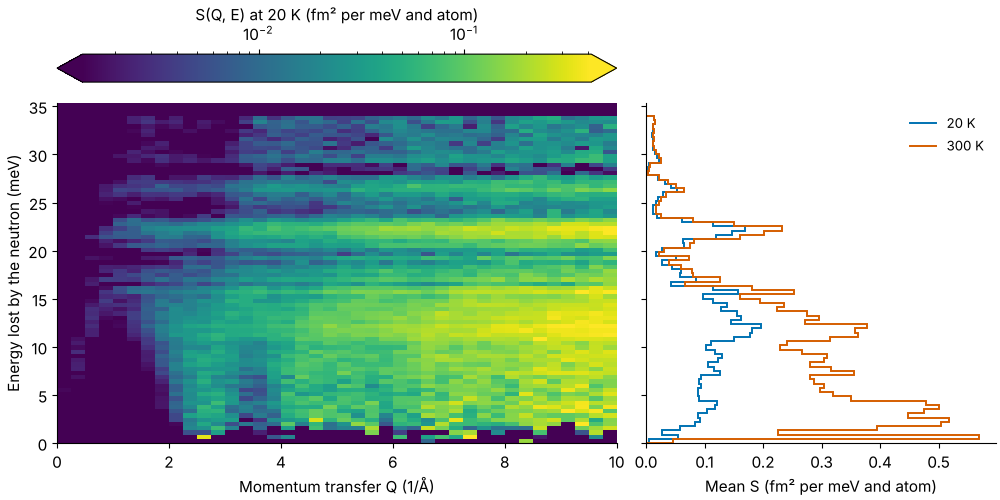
The coherent one-phonon scattering by a powder of F3 at 20 K (left, on a logarithmic scale), and its mean over Q from 2 to 10 1/Å at two temperatures (right). The speckle comes from sampling 100 vectors in each shell of Q.

These are the peaks of the mean spectrum at 20 K. A peak is a bin, 0.44 meV wide, that stands over three combined standard errors above the dip between it and any higher one. The search starts after the first bin that lies wholly above 0.1 THz, and at most the ten highest are listed.

| Energy (meV) | THz | S (fm² per meV and atom) | Standard error of S over ten batches of directions |
| --- | --- | --- | --- |
| 4.2 | 1.01 | 0.1211 | ±0.0060 |
| 9.1 | 2.19 | 0.1295 | ±0.0057 |
| 12.1 | 2.94 | 0.1963 | ±0.0048 |
| 15.7 | 3.79 | 0.1574 | ±0.0038 |
| 17.0 | 4.11 | 0.0852 | ±0.0028 |
| 19.2 | 4.64 | 0.0508 | ±0.0009 |
| 22.3 | 5.39 | 0.1683 | ±0.0031 |
| 26.3 | 6.35 | 0.0536 | ±0.0027 |
| 29.4 | 7.10 | 0.0230 | ±0.0016 |

## Limits

The bars cover the sampling alone. Incoherent scattering, absorption, scattering by several phonons and the modes' widths are left out, as is which Q and E an instrument can reach.
